# Adsorption of small molecules: YbUCr2Se6, polymorph F2

The nominal charges in YbUCr2Se6 are Yb +3, U +3, Cr +3 and Se -2.

## Set-up

The slabs are cut from F2-1, the ordering of polymorph F2 that stands for the most weight at 300 K, 86%. Its indices are those of the surface energies.

The adsorption energy is E = E_both − E_slab − E_molecule, which is negative where the molecule binds. It bears on how the crystal takes to air, and on its use as a sensor or a catalyst.

The face is (001), on its best cut. It is in a slab of 80 atoms whose surface cell is 7.67 by 9.32 Å at 90.0°, with one molecule in it. The sites are searched in PET-MAD, an open machine-learned potential trained on r²SCAN, with the D3 dispersion correction added. In each try the molecule is turned at random, lowered at a random place until it touches, and relaxed together with 0 of the slab's atoms. Those over 4 Å under the top are held. So are the magnetic atoms and their nearest neighbours, out to 1.15 times each one's shortest distance, where PET-OMat had relaxed them, since PET-MAD has no spin. Any binding to them is therefore unsure, in either direction. Water is also started split, as OH and H. A molecule counts as split if its own bonds have changed. After each try the molecule is taken away and the face relaxed again. If that lies over 0.05 eV under the clean face, the molecule has also set off a change of the face, and E_slab is the changed face's energy. A try doesn't count if it gains over 6 eV, if it only swaps an H with the slab, or if the molecule or a piece of it ends over 4.5 Å from the slab.

## The search

PET-MAD returned −498.0632 eV for the clean slab, and the following for the molecules alone.

| Molecule | Energy (eV) | Bonds (Å) |
| --- | --- | --- |
| H₂O | −15.3019 | O–H 0.96, O–H 0.96 |
| CO₂ | −24.7570 | C–O 1.16, C–O 1.16 |
| CO | −16.0395 | O–C 1.13 |
| NH₃ | −20.7768 | N–H 1.01, N–H 1.01, N–H 1.01 |

### H₂O

The contacts are the shortest distance from each of the molecule's elements to the slab, and name the molecule's atom first. The height is its mean above the face's outermost atom.

| Started | Ended | Energy (eV) | E_slab (eV) | Adsorption energy (eV) | Its bonds (Å) | Closest contacts (Å) | Height (Å) | Face's largest move (Å) | Counts |
| --- | --- | --- | --- | --- | --- | --- | --- | --- | --- |
| split | split | −515.6641 | −498.0632 | −2.299 | O–H 0.96 | H–Cr 1.57, O–Cr 1.75 | 1.86 | 0.00 | yes |
| split | split | −515.6534 | −498.0632 | −2.288 | O–H 0.97 | H–Cr 1.57, O–Cr 1.75 | 1.75 | 0.00 | yes |
| split | split | −515.6534 | −498.0632 | −2.288 | O–H 0.97 | H–Cr 1.57, O–Cr 1.75 | 1.75 | 0.00 | yes |
| whole | whole | −514.5950 | −498.0632 | −1.230 | O–H 0.97, O–H 0.97 | O–Cr 2.09, H–Cr 2.56 | 1.51 | 0.00 | yes |
| whole | whole | −514.5946 | −498.0632 | −1.230 | O–H 0.97, O–H 0.97 | O–Cr 2.09, H–Cr 2.56 | 1.50 | 0.00 | yes |
| whole | whole | −514.5946 | −498.0632 | −1.229 | O–H 0.97, O–H 0.97 | O–Cr 2.09, H–Cr 2.57 | 1.52 | 0.00 | yes, though still falling |
| whole | whole | −514.5931 | −498.0632 | −1.228 | O–H 0.97, O–H 0.97 | O–Cr 2.08, H–Cr 2.55 | 1.57 | 0.00 | yes |
| whole | whole | −514.5879 | −498.0632 | −1.223 | O–H 0.97, O–H 0.97 | O–Cr 2.09, H–Cr 2.56 | 1.52 | 0.00 | yes |
| whole | whole | −514.5874 | −498.0632 | −1.222 | O–H 0.97, O–H 0.97 | O–Cr 2.09, H–Cr 2.56 | 1.50 | 0.00 | yes |
| whole | whole | −514.5002 | −498.0632 | −1.135 | O–H 0.97, O–H 0.97 | O–Cr 2.05, H–Cr 2.52 | 2.14 | 0.00 | yes |
| whole | whole | −514.4956 | −498.0632 | −1.130 | O–H 0.97, O–H 0.97 | O–Cr 2.06, H–Cr 2.49 | 2.06 | 0.00 | yes |
| whole | whole | −514.4879 | −498.0632 | −1.123 | O–H 0.97, O–H 0.97 | O–Cr 2.06, H–Cr 2.48 | 2.06 | 0.00 | yes |
| whole | whole | −514.4607 | −498.0632 | −1.096 | O–H 0.96, O–H 0.96 | O–Cr 2.03, H–Cr 2.59 | 2.30 | 0.00 | yes |
| whole | whole | −514.4538 | −498.0632 | −1.089 | O–H 0.96, O–H 0.96 | O–Cr 2.04, H–Cr 2.54 | 2.25 | 0.00 | yes |
| whole | whole | −514.4400 | −498.0632 | −1.075 | O–H 0.96, O–H 0.96 | O–Cr 2.04, H–Cr 2.60 | 2.30 | 0.00 | yes |
| split | split | −514.1912 | −498.0632 | −0.826 | O–H 0.96 | H–Cr 1.66, O–Cr 1.78 | 1.41 | 0.00 | yes |
| split | split | −514.1358 | −498.0632 | −0.771 | O–H 0.96 | H–Se 1.48, O–Cr 1.77 | 1.51 | 0.00 | yes |
| split | split | −514.0415 | −498.0632 | −0.676 | O–H 0.96 | H–Se 1.49, O–Cr 1.77 | 1.39 | 0.00 | yes |
| split | split | −514.0223 | −498.0632 | −0.657 | O–H 0.96 | H–Se 1.49, O–Cr 1.77 | 1.47 | 0.00 | yes |
| split | split | −514.0100 | −498.0632 | −0.645 | O–H 0.96 | H–Se 1.50, O–Cr 1.76 | 1.37 | 0.00 | yes |
| split | split | −514.0032 | −498.0632 | −0.638 | O–H 0.96 | H–Se 1.50, O–Cr 1.76 | 1.38 | 0.00 | yes |
| split | split | −513.9964 | −498.0632 | −0.631 | O–H 0.96 | H–Se 1.50, O–Cr 1.76 | 1.38 | 0.00 | yes |
| split | split | −513.9456 | −498.0632 | −0.580 | O–H 0.96 | H–Cr 1.56, O–Cr 1.85 | 1.51 | 0.00 | yes |
| split | split | −513.7485 | −498.0632 | −0.383 | O–H 0.96 | H–Se 1.48, O–Cr 1.78 | 1.30 | 0.00 | yes, though still falling |
| whole | whole | −513.6706 | −498.0632 | −0.306 | O–H 0.96, O–H 0.96 | H–Se 2.53, O–Se 3.44 | 2.33 | 0.00 | yes |
| whole | whole | −513.5262 | −498.0632 | −0.161 | O–H 0.96, O–H 0.96 | H–Se 3.12, O–Se 3.63 | 3.07 | 0.00 | yes |
| split | split | −512.5019 | −498.0632 | 0.863 | O–H 0.97 | H–Cr 1.57, O–Se 1.89 | 1.51 | 0.00 | yes |
| split | split | −510.4991 | −498.0632 | 2.866 | O–H 0.98 | H–Se 1.71, O–Se 2.05 | 0.77 | 0.00 | yes, though still falling |

### CO₂

| Started | Ended | Energy (eV) | E_slab (eV) | Adsorption energy (eV) | Its bonds (Å) | Closest contacts (Å) | Height (Å) | Face's largest move (Å) | Counts |
| --- | --- | --- | --- | --- | --- | --- | --- | --- | --- |
| whole | whole | −523.6882 | −498.0632 | −0.868 | C–O 1.15, C–O 1.17 | O–Cr 2.12, C–Cr 3.08 | 2.26 | 0.00 | yes |
| whole | whole | −523.6880 | −498.0632 | −0.868 | C–O 1.15, C–O 1.17 | O–Cr 2.12, C–Cr 3.07 | 2.27 | 0.00 | yes |
| whole | whole | −523.6863 | −498.0632 | −0.866 | C–O 1.15, C–O 1.17 | O–Cr 2.11, C–Cr 3.03 | 2.34 | 0.00 | yes |
| whole | whole | −523.6795 | −498.0632 | −0.859 | C–O 1.15, C–O 1.17 | O–Cr 2.13, C–Cr 3.07 | 2.19 | 0.00 | yes |
| whole | whole | −523.6652 | −498.0632 | −0.845 | C–O 1.15, C–O 1.17 | O–Cr 2.12, C–Cr 3.05 | 2.28 | 0.00 | yes |
| whole | whole | −523.6531 | −498.0632 | −0.833 | C–O 1.15, C–O 1.17 | O–Cr 2.11, C–Cr 3.09 | 2.19 | 0.00 | yes |
| whole | whole | −523.6525 | −498.0632 | −0.832 | C–O 1.15, C–O 1.17 | O–Cr 2.11, C–Cr 3.01 | 2.53 | 0.00 | yes |
| whole | whole | −523.6457 | −498.0632 | −0.826 | C–O 1.15, C–O 1.17 | O–Cr 2.11, C–Cr 2.98 | 2.54 | 0.00 | yes |
| whole | whole | −523.6447 | −498.0632 | −0.825 | C–O 1.15, C–O 1.17 | O–Cr 2.11, C–Cr 2.98 | 2.57 | 0.00 | yes |
| whole | whole | −523.6361 | −498.0632 | −0.816 | C–O 1.15, C–O 1.17 | O–Cr 2.10, C–Cr 3.00 | 2.55 | 0.00 | yes |
| whole | whole | −523.6309 | −498.0632 | −0.811 | C–O 1.15, C–O 1.17 | O–Cr 2.12, C–Cr 3.00 | 2.57 | 0.00 | yes |
| whole | whole | −523.6006 | −498.0632 | −0.780 | C–O 1.15, C–O 1.17 | O–Cr 2.05, C–Cr 3.07 | 2.94 | 0.00 | yes |
| whole | whole | −523.5782 | −498.0632 | −0.758 | C–O 1.16, C–O 1.17 | O–Cr 2.02, C–Cr 3.18 | 3.10 | 0.00 | yes |
| whole | whole | −523.2235 | −498.0632 | −0.403 | C–O 1.16, C–O 1.16 | O–Se 3.59, C–Se 3.60 | 3.46 | 0.00 | yes |

### CO

| Started | Ended | Energy (eV) | E_slab (eV) | Adsorption energy (eV) | Its bonds (Å) | Closest contacts (Å) | Height (Å) | Face's largest move (Å) | Counts |
| --- | --- | --- | --- | --- | --- | --- | --- | --- | --- |
| whole | whole | −516.6825 | −498.0632 | −2.580 | O–C 1.16 | C–Cr 1.79, O–Cr 2.95 | 2.33 | 0.00 | yes |
| whole | whole | −516.6825 | −498.0632 | −2.580 | O–C 1.16 | C–Cr 1.79, O–Cr 2.95 | 2.33 | 0.00 | yes |
| whole | whole | −516.6819 | −498.0632 | −2.579 | O–C 1.16 | C–Cr 1.80, O–Cr 2.95 | 2.34 | 0.00 | yes |
| whole | whole | −516.6606 | −498.0632 | −2.558 | O–C 1.16 | C–Cr 1.80, O–Cr 2.95 | 2.35 | 0.00 | yes |
| whole | whole | −516.6606 | −498.0632 | −2.558 | O–C 1.16 | C–Cr 1.80, O–Cr 2.95 | 2.35 | 0.00 | yes |
| whole | whole | −516.6606 | −498.0632 | −2.558 | O–C 1.16 | C–Cr 1.80, O–Cr 2.95 | 2.35 | 0.00 | yes |
| whole | whole | −515.5368 | −498.0632 | −1.434 | O–C 1.21 | C–Cr 1.93, O–Cr 2.96 | 2.07 | 0.00 | yes, though still falling |
| whole | whole | −514.9652 | −498.0632 | −0.863 | O–C 1.17 | C–Cr 2.10, O–Cr 2.21 | 1.84 | 0.00 | yes |
| whole | whole | −514.7974 | −498.0632 | −0.695 | O–C 1.15 | O–Cr 1.93, C–Cr 3.08 | 2.42 | 0.00 | yes |
| whole | whole | −514.4951 | −498.0632 | −0.392 | O–C 1.12 | C–Cr 3.08, O–Se 3.94 | 2.48 | 0.00 | yes, though still falling |
| whole | whole | −514.4082 | −498.0632 | −0.306 | O–C 1.16 | C–Cr 2.93, O–Se 3.29 | 2.32 | 0.00 | yes, though still falling |
| whole | whole | −514.2985 | −498.0632 | −0.196 | O–C 1.13 | C–Se 3.60, O–Se 3.97 | 3.31 | 0.00 | yes |
| whole | whole | −514.2363 | −498.0632 | −0.134 | O–C 1.14 | C–Cr 4.41, O–Se 5.27 | 4.11 | 0.00 | yes, though still falling |
| whole | whole | −514.2333 | −498.0632 | −0.131 | O–C 1.13 | O–Se 4.04, C–Se 5.13 | 4.44 | 0.00 | yes, though still falling |

### NH₃

| Started | Ended | Energy (eV) | E_slab (eV) | Adsorption energy (eV) | Its bonds (Å) | Closest contacts (Å) | Height (Å) | Face's largest move (Å) | Counts |
| --- | --- | --- | --- | --- | --- | --- | --- | --- | --- |
| whole | whole | −520.6201 | −498.0632 | −1.780 | N–H 1.01, N–H 1.01, N–H 1.02 | N–Cr 2.04, H–Cr 2.54 | 2.15 | 0.00 | yes |
| whole | whole | −520.6192 | −498.0632 | −1.779 | N–H 1.01, N–H 1.01, N–H 1.02 | N–Cr 2.04, H–Cr 2.55 | 2.07 | 0.00 | yes |
| whole | whole | −520.6183 | −498.0632 | −1.778 | N–H 1.01, N–H 1.01, N–H 1.02 | N–Cr 2.04, H–Cr 2.55 | 2.09 | 0.00 | yes |
| whole | whole | −520.6182 | −498.0632 | −1.778 | N–H 1.01, N–H 1.01, N–H 1.02 | N–Cr 2.04, H–Cr 2.55 | 2.09 | 0.00 | yes |
| whole | whole | −520.6150 | −498.0632 | −1.775 | N–H 1.01, N–H 1.01, N–H 1.02 | N–Cr 2.04, H–Cr 2.54 | 2.09 | 0.00 | yes |
| whole | whole | −520.6137 | −498.0632 | −1.774 | N–H 1.01, N–H 1.01, N–H 1.02 | N–Cr 2.04, H–Cr 2.55 | 2.13 | 0.00 | yes |
| whole | whole | −520.6084 | −498.0632 | −1.768 | N–H 1.01, N–H 1.01, N–H 1.02 | N–Cr 2.04, H–Cr 2.56 | 2.21 | 0.00 | yes |
| whole | whole | −520.6064 | −498.0632 | −1.766 | N–H 1.01, N–H 1.01, N–H 1.02 | N–Cr 2.05, H–Cr 2.56 | 2.14 | 0.00 | yes |
| whole | whole | −520.6058 | −498.0632 | −1.766 | N–H 1.01, N–H 1.01, N–H 1.02 | N–Cr 2.04, H–Cr 2.55 | 2.13 | 0.00 | yes |
| whole | whole | −520.6057 | −498.0632 | −1.766 | N–H 1.01, N–H 1.01, N–H 1.02 | N–Cr 2.04, H–Cr 2.55 | 2.16 | 0.00 | yes |
| whole | whole | −520.6049 | −498.0632 | −1.765 | N–H 1.01, N–H 1.01, N–H 1.02 | N–Cr 2.04, H–Cr 2.55 | 2.18 | 0.00 | yes |
| whole | whole | −520.6016 | −498.0632 | −1.762 | N–H 1.01, N–H 1.01, N–H 1.02 | N–Cr 2.04, H–Cr 2.55 | 2.09 | 0.00 | yes |
| whole | whole | −519.0279 | −498.0632 | −0.188 | N–H 1.01, N–H 1.01, N–H 1.01 | H–Se 2.92, N–Se 3.52 | 2.85 | 0.00 | yes |
| whole | whole | −518.9439 | −498.0632 | −0.104 | N–H 1.01, N–H 1.01, N–H 1.01 | H–Se 3.27, N–Se 3.64 | 3.21 | 0.00 | yes |

For the most strongly bound try, CO, E = −516.6825 − (−498.0632) − (−16.0395) = −2.580 eV. The whole search took 5 minutes on a machine with 60 CPU cores.

## Result

| Molecule | PET-MAD (eV) | Closest contacts (Å) |
| --- | --- | --- |
| CO | −2.58 | C–Cr 1.79, O–Cr 2.95 |
| H₂O, split | −2.30 | H–Cr 1.57, O–Cr 1.75 |
| NH₃ | −1.78 | N–Cr 2.04, H–Cr 2.54 |
| H₂O | −1.23 | O–Cr 2.09, H–Cr 2.56 |
| CO₂ | −0.87 | O–Cr 2.12, C–Cr 3.08 |

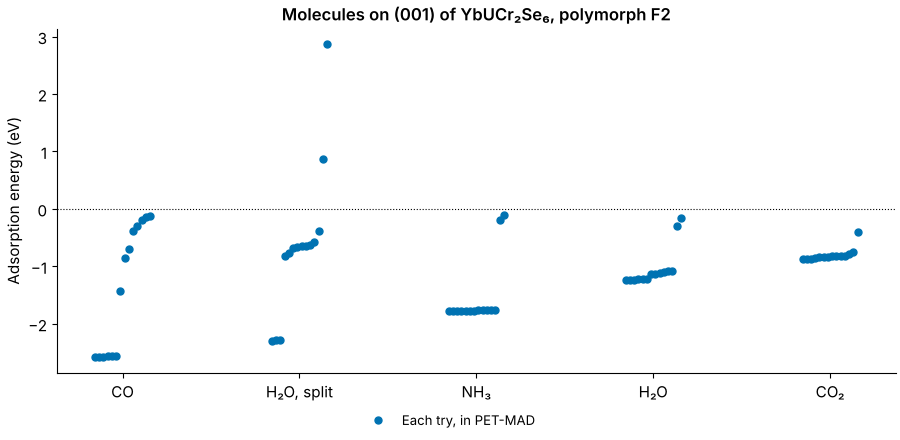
The adsorption energy at the end of each try that counts. Below zero the molecule is bound.

## Limits

These are static energies at 0 K for one molecule in each cell, with no zero-point energy or entropy. No barrier to splitting was calculated, and a search from random starts can miss the lowest site. Molecules with a spin, such as O₂, were left out, as PET-MAD has none. CO₂ was only started straight, and its lowest try stayed nearly so. Bent and bonded to the face, it might bind far more strongly. Spin–orbit coupling is left out, though it is strong in U. No try has a value in DFT, so these have no error bar.

The crystal's DFT run describes Yb²⁺ and U⁴⁺, the valence that HSE06 favours. With these Hubbard terms it is only metastable, and Yb³⁺ with U³⁺ lies lower. In the slab of (101) some Yb has a moment, so its values partly measure that change of valence. Its surface energy is therefore probably too low, by an amount that its error bar leaves out.

## Warnings and later runs

These are from the report's output for this calculation, and apply here too.

PET-MAD usually overbinds CO₂. On other faces, DFT bound it more weakly in 95% of 257 checks, by a median of 0.15 eV, or 28%.
